# Inelastic neutron scattering: K4CrIr2O8, polymorph S2

The nominal charges in K4CrIr2O8 are K +1, Cr +4, Ir +4 and O -2.

The phonons here are calculated in the learned interatomic potential that was used for the structure search.

A neutron that creates a phonon loses that phonon's energy, so the scattering at each momentum transfer Q maps the spectrum. For one mode of angular frequency ω and eigenvector e, the strength is |Σ b·exp(−Q·U·Q/2)·(Q·e)/√m|²·(n + 1)·ħ/(2ω). Σ runs over the primitive cell's N atoms, b is the natural element's coherent scattering length in pymatgen's table, U the atom's mean square displacement, m its mass and n the mode's occupation. The dynamical matrix is taken at Q with the atoms' positions in its phases, so e already holds the phase factor through which the atoms interfere. S(Q, E) is the sum of the strengths in an energy bin, averaged over the directions of Q, and divided by N and by the bin's width. Modes under 0.1 THz are left out.

## Polymorph S2

The phonons are the learned potential's, from a supercell of 2520 atoms. In each of 40 shells of Q, 0.25 1/Å thick, 100 vectors were drawn at random. The table gives S(Q, E) in thousandths of fm² per meV and atom, averaged over ranges of Q in 1/Å. Empty rows are skipped. Below the optical modes the scattering comes from few of the vectors, and is the least sure. Warming fills the low modes, but its thermal factor also weakens every one-phonon line, so the warm spectrum can lie under the cold one at high energies.

| Energy (meV) | 20 K, Q 0 to 2 | 20 K, Q 2 to 4 | 20 K, Q 4 to 6 | 20 K, Q 6 to 8 | 20 K, Q 8 to 10 | 300 K, Q 2 to 10 |
| --- | --- | --- | --- | --- | --- | --- |
| 0.0 to 2.6 | 3.5 | 31.8 | 57.3 | 91.3 | 179.6 | 414.9 |
| 2.6 to 5.3 | 8.4 | 52.1 | 134.3 | 254.1 | 368.5 | 602.7 |
| 5.3 to 7.9 | 5.7 | 35.5 | 95.5 | 161.9 | 240.7 | 271.4 |
| 7.9 to 10.5 | 4.6 | 34.6 | 101.4 | 168.4 | 240.6 | 192.2 |
| 10.5 to 13.1 | 3.4 | 28.9 | 76.4 | 132.0 | 186.3 | 122.3 |
| 13.1 to 15.8 | 2.5 | 23.6 | 61.2 | 104.1 | 139.6 | 82.2 |
| 15.8 to 18.4 | 2.7 | 26.8 | 65.4 | 113.7 | 157.0 | 77.9 |
| 18.4 to 21.0 | 3.5 | 27.5 | 69.8 | 121.7 | 167.2 | 77.2 |
| 21.0 to 23.6 | 3.3 | 23.2 | 58.4 | 98.3 | 143.1 | 59.0 |
| 23.6 to 26.3 | 1.6 | 11.0 | 29.1 | 49.8 | 72.3 | 28.1 |
| 26.3 to 28.9 | 0.5 | 4.0 | 10.0 | 16.7 | 23.0 | 9.4 |
| 28.9 to 31.5 | 1.0 | 7.1 | 17.6 | 30.3 | 44.8 | 16.4 |
| 31.5 to 34.1 | 1.0 | 8.1 | 21.0 | 36.8 | 49.0 | 18.2 |
| 34.1 to 36.8 | 0.3 | 3.7 | 7.4 | 13.1 | 19.7 | 7.1 |
| 36.8 to 39.4 | 0.5 | 3.7 | 8.3 | 12.8 | 19.9 | 6.2 |
| 39.4 to 42.0 | 0.6 | 5.1 | 10.8 | 18.5 | 25.6 | 8.3 |
| 42.0 to 44.6 | 0.8 | 4.7 | 10.8 | 17.6 | 25.4 | 6.8 |
| 44.6 to 47.3 | 1.9 | 9.5 | 24.8 | 41.9 | 59.2 | 15.8 |
| 47.3 to 49.9 | 1.4 | 8.0 | 21.2 | 37.0 | 54.1 | 14.2 |
| 49.9 to 52.5 | 1.5 | 7.5 | 19.1 | 32.0 | 46.6 | 12.6 |
| 52.5 to 55.1 | 0.0 | 1.5 | 4.5 | 8.7 | 12.9 | 4.4 |
| 55.1 to 57.8 | 0.3 | 5.2 | 12.6 | 19.7 | 29.8 | 10.8 |
| 57.8 to 60.4 | 0.9 | 6.4 | 20.1 | 35.2 | 50.1 | 17.5 |
| 60.4 to 63.0 | 0.0 | 0.9 | 2.0 | 4.5 | 5.7 | 2.0 |
| 63.0 to 65.6 | 0.1 | 1.1 | 3.2 | 6.1 | 7.6 | 2.8 |
| 65.6 to 68.3 | 0.2 | 1.4 | 4.8 | 6.5 | 12.0 | 3.8 |
| 68.3 to 70.9 | 0.6 | 1.8 | 5.7 | 11.9 | 17.7 | 5.7 |
| 70.9 to 73.5 | 1.0 | 4.1 | 10.2 | 18.9 | 28.4 | 9.1 |
| 73.5 to 76.1 | 0.3 | 1.4 | 3.9 | 6.9 | 12.0 | 3.6 |
| 76.1 to 78.8 | 0.8 | 3.7 | 9.7 | 17.3 | 27.5 | 8.8 |
| 81.4 to 84.0 | 0.0 | 0.2 | 0.5 | 1.1 | 1.8 | 0.5 |
| 84.0 to 86.6 | 0.6 | 3.8 | 9.1 | 16.4 | 25.8 | 8.0 |
| 86.6 to 89.3 | 0.4 | 2.2 | 5.5 | 10.5 | 15.4 | 4.7 |
| 89.3 to 91.9 | 0.2 | 1.3 | 3.4 | 5.9 | 8.2 | 2.7 |
| 91.9 to 94.5 | 0.0 | 0.1 | 0.2 | 0.4 | 0.9 | 0.2 |
| 105.0 to 107.6 | 0.9 | 2.7 | 7.0 | 12.5 | 18.9 | 4.3 |
| 107.6 to 110.3 | 0.2 | 1.2 | 2.4 | 4.8 | 6.6 | 1.7 |
| 110.3 to 112.9 | 0.2 | 2.5 | 5.3 | 10.8 | 13.1 | 3.6 |
| 112.9 to 115.5 | 0.3 | 3.0 | 5.9 | 12.2 | 14.3 | 4.0 |
| 115.5 to 118.1 | 0.1 | 0.7 | 1.3 | 2.9 | 3.2 | 0.9 |

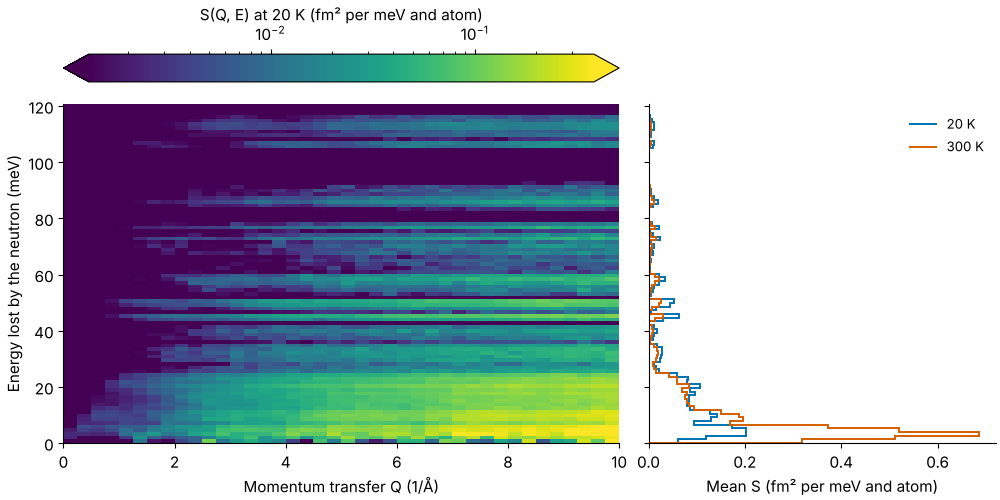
The coherent one-phonon scattering by a powder of S2 at 20 K (left, on a logarithmic scale), and its mean over Q from 2 to 10 1/Å at two temperatures (right). The speckle comes from sampling 100 vectors in each shell of Q.

These are the peaks of the mean spectrum at 20 K. A peak is a bin, 1.31 meV wide, that stands over three combined standard errors above the dip between it and any higher one. The search starts after the first bin that lies wholly above 0.1 THz, and at most the ten highest are listed.

| Energy (meV) | THz | S (fm² per meV and atom) | Standard error of S over ten batches of directions |
| --- | --- | --- | --- |
| 3.3 | 0.79 | 0.2028 | ±0.0072 |
| 9.8 | 2.38 | 0.1427 | ±0.0015 |
| 17.7 | 4.29 | 0.0967 | ±0.0011 |
| 20.3 | 4.92 | 0.1078 | ±0.0013 |
| 32.2 | 7.78 | 0.0289 | ±0.0012 |
| 45.3 | 10.95 | 0.0634 | ±0.0013 |
| 50.5 | 12.22 | 0.0526 | ±0.0006 |
| 58.4 | 14.12 | 0.0333 | ±0.0014 |
| 72.9 | 17.62 | 0.0247 | ±0.0009 |
| 76.8 | 18.57 | 0.0218 | ±0.0007 |

## Limits

As a test, six supercells were drawn from the harmonic phonons' own distribution of displacements, with zero-point motion. This is the rms force that the harmonic constants miss in them, as a share of the whole, at the first of 100, 300 and 600 K where it passes 40%. The test's supercell is smaller than the phonons', and has harmonic constants of its own. A large share need not shift an element's mean frequency much.

| T (K) | All atoms of S2 | O | K | Cr | Ir |
| --- | --- | --- | --- | --- | --- |
| 300 | 24% | 26% | 42% | 20% | 20% |

The bars cover the sampling alone. Incoherent scattering, absorption, scattering by several phonons and the modes' widths are left out, as is which Q and E an instrument can reach. For K in S2 42% of the rms force isn't harmonic at 300 K, so that element's motion is rough from there. No separate long-range electric term is added to the phonons, so the splitting of longitudinal from transverse optical modes is missing at Γ and rough near it. Neutrons are strongly absorbed by natural Ir, and that absorption is left out. The potential has no spins, and magnetic scattering is left out.
